# The statistical mechanics of Nb5Ag3Cl28

The nominal charges in Nb5Ag3Cl28 are Nb +5, Ag +1 and Cl -1. This works out the orderings within each of its polymorphs, which polymorph is lowest at each temperature, and whether it would split into other compounds. These energies come from a learned interatomic potential, not from DFT, and are for static structures at zero pressure. Heights are in meV per atom above the lowest state that the search found. A structure is given by its space group, its conventional cell in Å and degrees, and one atom of each site, with its Wyckoff position and fractional coordinates. Wave vectors and meshes refer to the primitive cell that was calculated, which isn't always the one printed. An atom's neighbours are those within 1.2 times the distance of its nearest, with each distance scaled by the two atoms' covalent radii, and any within the sum of those radii.

## Exchanges

The energy in eV to exchange two atoms and relax, from the cheapest to the dearest exchange tried:
In S1, in a cell of 36 atoms: Nb with Ag, 2.69 to 6.16.
In S2, in a cell of 36 atoms: Nb with Ag, 1.51 to 6.12.
In S3, in a cell of 36 atoms: Nb with Ag, 2.02 to 6.09.
In S4, in a cell of 36 atoms: Nb with Ag, 1.28 to 6.24.
In S5, in a cell of 36 atoms: Nb with Ag, 2.17 to 6.20.
In S6, in a cell of 36 atoms: Nb with Ag, 2.16 to 6.33.
In S7, in a cell of 36 atoms: Nb with Ag, 1.20 to 5.28.
In S8, in a cell of 36 atoms: Nb with Ag, 2.15 to 6.17.
In S9, in a cell of 36 atoms: Nb with Ag, 2.51 to 6.44.
In S10, in a cell of 36 atoms: Nb with Ag, 1.95 to 5.51.
In S11, in a cell of 36 atoms: Nb with Ag, 2.14 to 6.23.
In S12, in a cell of 36 atoms: Nb with Ag, 0.24 to 4.51.

## Competing phases

38 phases of these elements were relaxed in the same potential. They are known or predicted structures, some with an element swapped. The lowest mixture of them with the composition Nb5Ag3Cl28, by shares of the atoms, with formation energies in eV per atom:
0.1667 of AgCl (Fm-3m), -0.5526
0.8333 of NbCl5 (C2/m), -1.2718
The mixture's formation energy is -1.1520 and that of the lowest state of Nb5Ag3Cl28 is -1.1422 eV per atom, so the crystal lies 9.8 meV/atom above the mixture at 0 K, without zero-point energy. At 0 K in this potential, Nb5Ag3Cl28 is unstable against decomposition into AgCl and NbCl5. A competing phase that the list lacks would raise that height.

Other phases, with the space group that each started in, its formation energy in eV per atom and its height in meV per atom above that mixture's plane, which isn't unique, as the mixture has fewer phases than elements:
NbCl4 (C2/m) -1.343, 0
NbCl5 (P-1) -1.272, 0
NbCl5 (P21/c) -1.271, 0
NbCl4 (Cmc21) -1.343, 0
AgCl (P63mc) -0.495, +58
Nb3Cl8 (P-3m1) -1.414, +85
Nb3Cl8 (R-3m) -1.413, +87
Ag7Cl8 (Fm-3m) -0.480, +97
Ag5Cl6 (C2/m) -0.461, +124
Ag4Cl5 (P-1) -0.429, +164
Nb3Cl7 (Cmce) -1.372, +186
Ag3Cl4 (P-1) -0.418, +186
Ag (Fm-3m) 0.000, +191
Ag (P63/mmc) 0.001, +193
Ag (P63/mmc) 0.004, +196
Ag3Cl4 (I41/amd) -0.391, +213
Ag5Cl7 (P-1) -0.390, +223
Ag2Cl3 (C2/c) -0.360, +265
Ag2Cl3 (R-3c) -0.334, +291
Ag5Cl8 (C2/m) -0.326, +310
Ag3Cl5 (P-1) -0.328, +314
AgCl2 (C2/m) -0.254, +419
AgCl2 (P-1) -0.239, +434
Ag3Cl8 (P-1) -0.150, +566
AgCl3 (P21/c) -0.080, +653
AgCl5 (P21/m) -0.045, +748
Ag2Cl13 (P-1) -0.016, +801
Cl2 (Cmce) 0.000, +914
Cl2 (P42/ncm) 0.080, +994
Nb3Ag (Cmmm) 0.080, +2424
Nb (Im-3m) 0.000, +3061
Nb (R-3m) 0.000, +3062
Nb (P-1) 0.166, +3228
Nb (Fm-3m) 0.314, +3375

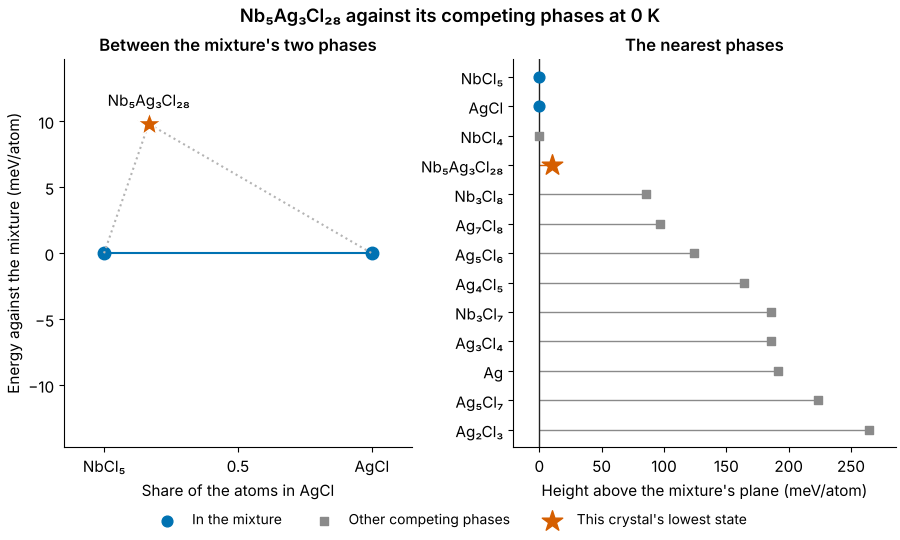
At 0 K the lowest state of Nb5Ag3Cl28 lies 9.8 meV/atom above the lowest mixture of the competing phases that were tried, which by shares of the atoms is 83% NbCl5 and 17% AgCl. On the right, the lowest form of each nearby phase is set against a plane through the mixture's energies. With fewer phases than elements that plane isn't unique, so the other phases' heights depend on its choice.

## The polymorphs against temperature

A polymorph is one ordered structure, or one framework with all its orderings, and states of nearly the same structure count as one. Its free energy is its static energy, with the free energy of its own orderings if it has any, plus harmonic vibrations, which for a framework are interpolated between those of up to three orderings. The symmetry copies of a framework's lowest ordering don't count as entropy in it. Polymorphs don't mix: at each temperature the crystal takes the one of lowest free energy. The harmonic estimate flatters floppy frameworks, above all when hot, and knows nothing of melting. Orderings are worked out for only a few frameworks at most, so any other polymorph has no entropy of mixing, and its free energy is an upper bound.

The polymorphs in order of free energy at 300 K, with the space group (at a tolerance of its own, so it can differ from the other tables') and the volume in Å³/atom of the lowest state, and the energy in meV per atom above the products: static, and then the free energy at 100, 300, 600 and 900 K:
S2, P1, 25.20: +9.8; +8.9, +7.3, +35.7, +110.2 (its lowest state is S1)
S3, P1, 25.32: +10.8; +9.7, +7.5, +35.1, +108.8
S5, P1, 25.23: +11.9; +10.7, +8.6, +36.1, +109.8
S4, P1, 25.12: +11.7; +10.8, +9.5, +38.3, +113.1
S12, P1, 25.64: +13.4; +12.2, +9.8, +37.0, +110.3 (its lowest state is S10)
S9, P1, 25.25: +13.4; +12.1, +9.8, +37.2, +110.6
S7, P1, 25.45: +12.2; +11.4, +9.9, +38.4, +113.0
S17, P1, 25.45: +14.4; +13.1, +10.7, +38.0, +111.4
S13, P1, 25.42: +13.8; +12.8, +10.8, +38.7, +112.8
S19, P1, 25.59: +14.6; +13.3, +10.8, +37.8, +110.8
S27, P1, 25.62: +15.3; +13.8, +11.2, +37.9, +110.8
S14, P1, 25.14: +14.0; +13.0, +11.2, +39.3, +113.6
S15, P1, 25.55: +14.2; +13.1, +11.2, +39.1, +113.2
S24, P1, 25.56: +15.0; +13.8, +11.4, +38.7, +112.2
S45, P-1, 25.60: +16.1; +14.4, +11.7, +38.3, +111.1
S47, P1, 25.38: +16.2; +14.7, +12.1, +38.9, +111.9
S76, P1, 25.71: +17.6; +15.9, +12.7, +38.7, +110.8
S190, P1, 25.67: +21.4; +20.0, +17.6, +44.9, +118.2
S368, P1, 25.84: +25.4; +24.3, +22.4, +50.3, +124.4 (vibrations borrowed from the most alike state)
S473, P1, 27.59: +27.6; +26.6, +24.5, +52.2, +126.1 (vibrations borrowed from the most alike state)

Would Nb5Ag3Cl28 split into other compounds? At each temperature in K, its lowest polymorph, that polymorph's free energy in meV per atom above the products', so that it splits where this is positive, and the reaction:
0 (static): S1, +9.8; Nb5Ag3Cl28 → 3 AgCl + 5 NbCl5
100: S2, +8.9; Nb5Ag3Cl28 → 3 AgCl + 5 NbCl5
200: S2, +8.1; Nb5Ag3Cl28 → 3 AgCl + 5 NbCl5
300: S2, +7.3; Nb5Ag3Cl28 → 3 AgCl + 5 NbCl5
450: S3, +5.9; Nb5Ag3Cl28 → 3 AgCl + 5 NbCl5
600: S3, +35.1; Nb5Ag3Cl28 → 3 AgCl + 5 NbCl5 (gas)
750: S3, +72.3; Nb5Ag3Cl28 → 3 AgCl + 5 NbCl5 (gas)
900: S3, +108.8; Nb5Ag3Cl28 → 3 AgCl + 5 NbCl5 (gas)

In this potential, at 100, 200, 300 and 450 K Nb5Ag3Cl28 is unstable, and would split into AgCl and NbCl5; at 600, 750 and 900 K it is unstable, and would split into AgCl and NbCl5 gas. The products are the lowest mixture of the competing phases at each temperature, as ordered harmonic solids or ideal gases at 1 bar. There are no liquids, so a temperature at which a gas appears is rough. They form no solid solutions, which flatters a hot crystal. Nothing here says how fast it would split. NbCl5 had over 1% of imaginary modes in a small supercell, which were counted as real, so the products' free energy is rough.

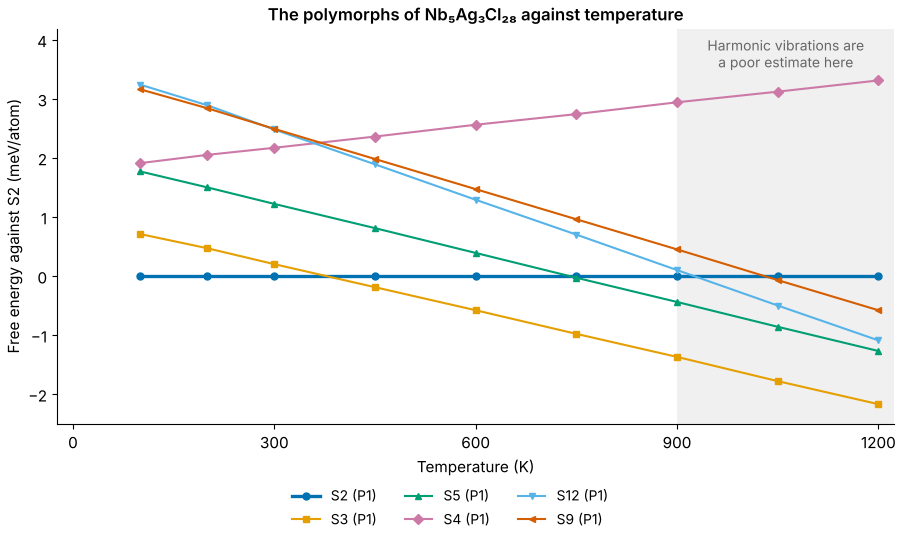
The free energies of the 6 polymorphs that come nearest to the lowest at some temperature up to 900 K, each with harmonic vibrations and any orderings of its own. The lowest is S2 from 100 to 300 K and S3 from 450 to 900 K. The next is S3 at 300 K, 0.2 meV/atom higher, and S5 at 900 K, 0.9 meV/atom higher.

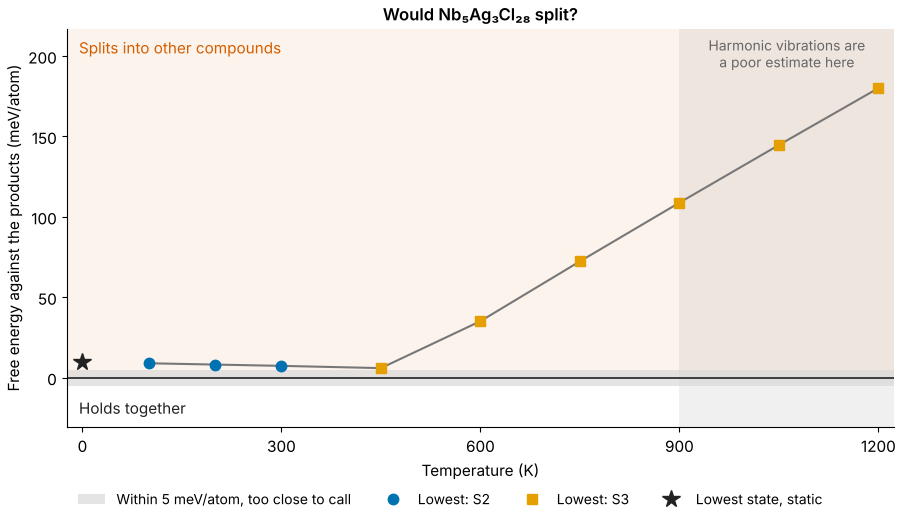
The free energy of the lowest polymorph against the lowest products at each temperature, in the learned potential with harmonic vibrations on both sides. It lies at +7.3 meV/atom at 300 K and +108.8 at 900 K. The products are AgCl and NbCl5 at 300 K, and AgCl and NbCl5 gas at 900 K. They form no solid solutions, and nothing is allowed to melt.
